# Local structure and the atoms' vibrations: CsRbAgBrF2, polymorph F1

The nominal charges in CsRbAgBrF2 are Cs +1, Rb +1, Ag +1, Br -1 and F -1.

The phonons here are calculated in the learned interatomic potential that was used for the structure search.

Total scattering and X-ray absorption fine structure see distances between atoms, blurred by vibration. Neighbours tend to move together, so the blur is less than their separate motions would give. For two atoms joined by the unit vector d, the mean square relative displacement is σ² = d·U₁·d + d·U₂·d − 2⟨(d·u₁)(d·u₂)⟩, where U is an atom's own mean square displacement and the last term is summed over all the phonons with their phases.

Polymorph F1's values are those of ordering S1 (Pmmn, 12 atoms) alone. It stands for 97% of the weight at 300 K, which is its own and that of any other orderings that weren't calculated and are assigned to it. It is periodic, so disorder among the sites isn't included.

## Polymorph F1

The phonons are the learned potential's, from a supercell of 240 atoms and a mesh of 18×12×8 wave vectors. Distances are those of its static structure, with no thermal expansion.

### Near contacts

Each row is a set of contacts that symmetry makes equal, in the first shell of its two elements. Two elements are listed if their shortest distance is within 1.25 times the larger of their nearest-neighbour distances. A shell ends at the widest gap in their distances that begins within 1.35 times the shortest. σ² is in Å². The last column is the share of the two atoms' separate motion at 300 K that their moving together removes.

| Pair | Length (Å) | In the primitive cell | σ² at 20 K | σ² at 100 K | σ² at 200 K | σ² at 300 K | σ² at 450 K | σ² at 600 K | Correlation |
| --- | --- | --- | --- | --- | --- | --- | --- | --- | --- |
| Rb–F | 2.725 | 4 | 0.0054 | 0.0074 | 0.0116 | 0.0164 | 0.0239 | 0.0315 | 60% |
| Rb–F | 2.858 | 8 | 0.0079 | 0.0112 | 0.0188 | 0.0272 | 0.0400 | 0.0531 | 44% |
| Ag–F | 2.339 | 4 | 0.0047 | 0.0061 | 0.0093 | 0.0130 | 0.0188 | 0.0248 | 74% |
| Cs–F | 3.065 | 8 | 0.0083 | 0.0136 | 0.0238 | 0.0347 | 0.0514 | 0.0682 | 33% |
| Ag–Br | 2.587 | 4 | 0.0024 | 0.0031 | 0.0050 | 0.0071 | 0.0104 | 0.0138 | 85% |
| Cs–Br | 3.608 | 4 | 0.0042 | 0.0093 | 0.0174 | 0.0258 | 0.0385 | 0.0513 | 46% |
| Cs–Br | 3.740 | 4 | 0.0058 | 0.0146 | 0.0281 | 0.0418 | 0.0625 | 0.0832 | 34% |

Where a shell is narrow, a measurement sees its thermal σ² and the static variance of its lengths added together. By kind, and split at any gap of over 0.2 Å, these are:

| Pair | Contacts in the primitive cell | Mean length (Å) | Static variance (Å²) | Thermal σ² at 20 K (Å²) | At 300 K | Range of lengths (Å) | Range of σ² at 300 K |
| --- | --- | --- | --- | --- | --- | --- | --- |
| Rb–F | 12 | 2.814 | 0.0039 | 0.0071 | 0.0236 | 2.725 to 2.858 | 0.0164 to 0.0272 |
| Ag–F | 4 | 2.339 | 0.0000 | 0.0047 | 0.0130 | 2.339 to 2.339 | 0.0130 to 0.0130 |
| Cs–F | 8 | 3.065 | 0.0000 | 0.0083 | 0.0347 | 3.065 to 3.065 | 0.0347 to 0.0347 |
| Ag–Br | 4 | 2.587 | 0.0000 | 0.0024 | 0.0071 | 2.587 to 2.587 | 0.0071 to 0.0071 |
| Cs–Br | 8 | 3.674 | 0.0044 | 0.0050 | 0.0338 | 3.608 to 3.740 | 0.0258 to 0.0418 |

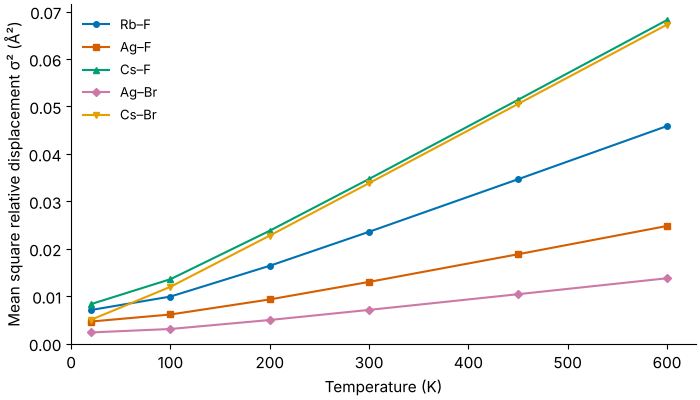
The mean σ² of each kind of near contact in F1. A stiff bond has a small value that rises slowly.

### Pair distribution

Every pair within 13.5 Å adds a Gaussian of variance σ² at its distance. With ρᵢⱼ(r) the pairs of two elements per Å and per atom, each counted from both of its atoms, ρ the atoms per Å³ and w an element's weight, G(r) = Σ wᵢ·wⱼ·ρᵢⱼ(r)/(⟨w⟩²·r) − 4πr·ρ. Here ρ = 1/24.896. For X-rays w is taken as the atomic number, and for neutrons it is the natural element's scattering length in pymatgen's table. At 300 K, in 1/Å²:

| r (Å) | X-rays | neutrons |
| --- | --- | --- |
| 1.20 | −0.61 | −0.61 |
| 1.30 | −0.66 | −0.66 |
| 1.40 | −0.71 | −0.71 |
| 1.50 | −0.76 | −0.76 |
| 1.60 | −0.81 | −0.81 |
| 1.70 | −0.86 | −0.86 |
| 1.80 | −0.91 | −0.91 |
| 1.90 | −0.96 | −0.96 |
| 2.00 | −1.00 | −1.00 |
| 2.10 | −1.01 | −0.95 |
| 2.20 | −0.90 | −0.65 |
| 2.30 | −0.76 | −0.28 |
| 2.40 | −0.66 | −0.26 |
| 2.50 | 0.18 | 0.19 |
| 2.60 | 0.94 | 1.02 |
| 2.70 | −0.03 | 0.92 |
| 2.80 | −0.60 | 0.80 |
| 2.90 | −0.69 | 0.59 |
| 3.00 | −0.79 | 0.23 |
| 3.10 | −0.90 | −0.13 |
| 3.20 | −0.89 | −0.36 |
| 3.30 | −0.60 | −0.41 |
| 3.40 | −0.11 | −0.32 |
| 3.50 | 0.33 | −0.24 |
| 3.60 | 0.61 | −0.21 |
| 3.70 | 0.91 | −0.09 |
| 3.80 | 1.47 | 0.26 |
| 3.90 | 2.35 | 0.92 |
| 4.00 | 3.19 | 1.67 |
| 4.10 | 3.42 | 2.05 |
| 4.20 | 2.83 | 1.74 |
| 4.30 | 1.69 | 0.90 |
| 4.40 | 0.41 | −0.05 |
| 4.50 | −0.68 | −0.78 |
| 4.60 | −1.39 | −1.16 |
| 4.70 | −1.71 | −1.20 |
| 4.80 | −1.73 | −0.99 |
| 4.90 | −1.59 | −0.66 |
| 5.00 | −1.44 | −0.39 |
| 5.10 | −1.43 | −0.32 |
| 5.20 | −1.52 | −0.36 |
| 5.30 | −1.49 | −0.29 |
| 5.40 | −1.24 | −0.09 |
| 5.50 | −0.87 | 0.02 |
| 5.60 | −0.52 | −0.15 |
| 5.70 | −0.16 | −0.45 |
| 5.80 | 0.29 | −0.61 |
| 5.90 | 0.73 | −0.54 |
| 6.00 | 0.89 | −0.39 |
| 6.10 | 0.67 | −0.25 |
| 6.20 | 0.26 | −0.04 |
| 6.30 | 0.02 | 0.32 |
| 6.40 | 0.15 | 0.78 |
| 6.50 | 0.47 | 1.17 |
| 6.60 | 0.61 | 1.25 |
| 6.70 | 0.39 | 0.93 |
| 6.80 | 0.00 | 0.35 |
| 6.90 | −0.22 | −0.21 |
| 7.00 | −0.09 | −0.53 |
| 7.10 | 0.30 | −0.55 |
| 7.20 | 0.78 | −0.32 |
| 7.30 | 1.17 | 0.00 |
| 7.40 | 1.35 | 0.29 |
| 7.50 | 1.34 | 0.57 |
| 7.60 | 1.28 | 0.90 |
| 7.70 | 1.18 | 1.18 |
| 7.80 | 0.91 | 1.18 |
| 7.90 | 0.32 | 0.74 |
| 8.00 | −0.50 | −0.01 |

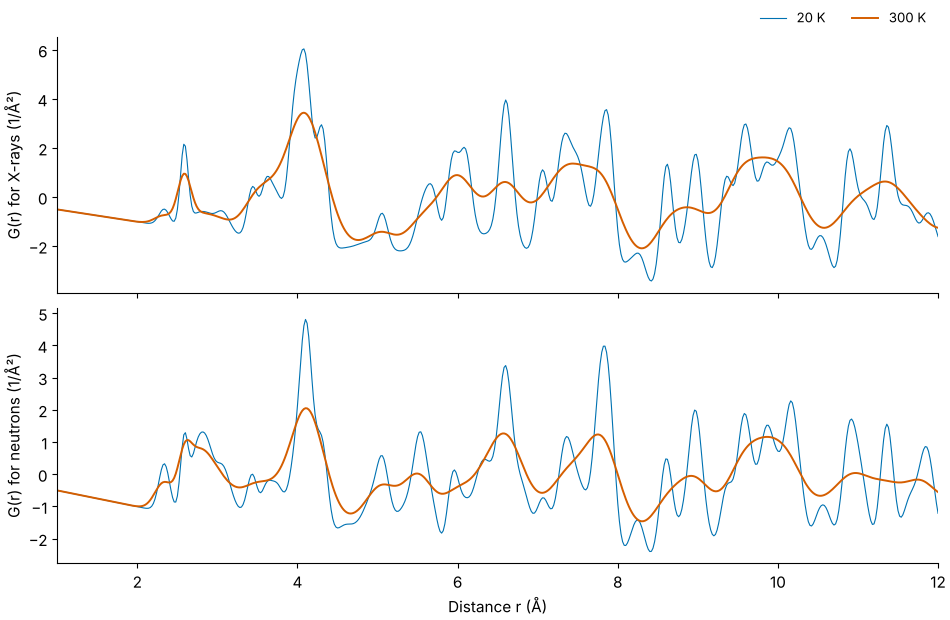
The reduced pair distribution function of F1 at 20 and 300 K, weighted for X-rays and for neutrons. The peaks' widths come from harmonic vibration alone, with no instrument's blur.

### Kinetic energies and isotopes

An atom's kinetic energy K is half of its share of every mode's energy, and its mean force constant is its mass times its mean square angular frequency. K exceeds the classical 3kT/2 by an amount that, when hot, goes as the force constant over the mass, so among one element's sites the stiffest draws the heavy isotopes most. Modes too soft to count elsewhere are given their classical energy here. For a nominal isotope one unit heavier than the element's mean mass m, whether or not it has one, ln β = (K/kT − 3/2)/(m + 1), to first order in the mass. For the first site below at 300 K that is (41.505/25.852 − 1.5)/(19.00 + 1) = 5.27×10⁻³. Between two phases at equilibrium the difference of their 1000 ln β is the vibrational part of the fractionation, per thousand. In the heaviest elements the nucleus's size matters more.

| Element | Atoms | Nearest neighbour (Å) | K at 20 K (meV) | K at 300 K | K at 600 K | Force constant (N/m) | 1000 ln β at 300 K | At 600 K |
| --- | --- | --- | --- | --- | --- | --- | --- | --- |
| F | 4 | 2.339 | 16.881 | 41.505 | 78.941 | 42 | 5.27 | 1.34 |
| Br | 2 | 2.587 | 9.476 | 39.765 | 78.053 | 63 | 0.47 | 0.12 |
| Rb | 2 | 2.725 | 8.422 | 39.452 | 77.895 | 46 | 0.30 | 0.08 |
| Ag | 2 | 2.339 | 7.812 | 39.501 | 77.921 | 63 | 0.26 | 0.06 |
| Cs | 2 | 3.065 | 5.807 | 39.076 | 77.706 | 32 | 0.09 | 0.02 |

## Limits

As a test, six supercells were drawn from the harmonic phonons' own distribution of displacements, with zero-point motion. This is the rms force that the harmonic constants miss in them, as a share of the whole, at the first of 100, 300 and 600 K where it passes 40%. A large share need not shift an element's mean frequency much.

| T (K) | All atoms of F1 | F | Br | Rb | Ag | Cs |
| --- | --- | --- | --- | --- | --- | --- |
| 300 | 45% | 47% | 39% | 45% | 47% | 45% |

The motion is harmonic, so the peaks are symmetric. These values have no error bar of their own. In F1 45% of the rms force at 300 K isn't harmonic, so its values at that temperature and above are rough. No separate long-range electric term is added to the phonons, so the splitting of longitudinal from transverse optical modes is missing at Γ and rough near it.
